# The melt: density, structure, diffusion, conductivity and viscosity: K6CaPbSe4O12F2, polymorph F1

The nominal charges in K6CaPbSe4O12F2 are K +1, Ca +2, Pb +2, Se +4, O -2 and F -1.

Classical molecular dynamics of the melt in a learned interatomic potential, with diffusion from mean squared displacements and viscosity from the Green–Kubo relation. A melt has no memory of a polymorph, so this holds for the composition. The box holds 208 atoms for 82 ps, so the melt cannot part into two liquids or lose a gas as a real one might, and diffusion in so small a box is somewhat too slow. The nuclei are classical, and the potential has no explicit electrons.

A box of 208 atoms was melted at 1840 K and drawn out into a cube. Copies were run at 1.05, 1.2 and 1.35 times 1320 K, from which a slab of polymorph F1 showed signs of melting beside its melt in the runs on the crystal. The melting point may lie well below that. Each settled for 12 ps and was measured for 20 ps at zero pressure, and then ran for 50 ps at its mean volume with a weak thermostat. The time step was 2 fs.

A run is left out if it swelled to over 2.5 times the volume of the crystal at rest, as when something boils off, or if its volume drifted steadily by over 6% from the first three tenths of the measured stretch to the last three. So is any run hotter than one that swelled.

| T (K) | Volume over the crystal's | Drift (%) | Kept |
| --- | --- | --- | --- |
| 1390 | 1.41 ± 0.02 | 3.1 | yes |
| 1580 | 1.49 ± 0.02 | 2.5 | yes |
| 1780 | 1.53 ± 0.02 | 1.0 | yes |

At 1390 K the volume still changed by over 3%, so the values there are rough.

## Density and heat capacity

The enthalpy is measured from the crystal at rest, whose volume is 17.01 Å³ per atom. Errors are from five blocks, and are doubled, since a melt's blocks are correlated. The density is 1.66054 × 39.528/V, where 39.528 is the mean atomic mass.

| T set (K) | T found (K) | Enthalpy (meV/atom) | V (Å³/atom) | Density (g/cm³) |
| --- | --- | --- | --- | --- |
| 1390 | 1358 | 489.2 ± 6.0 | 23.97 ± 0.34 | 2.739 ± 0.039 |
| 1580 | 1592 | 569.8 ± 8.7 | 25.31 ± 0.36 | 2.593 ± 0.037 |
| 1780 | 1752 | 618.1 ± 9.6 | 26.04 ± 0.40 | 2.521 ± 0.039 |

A melt that is still settling, or boiling, shows a drift. These are successive tenths of each measured stretch, as the enthalpy and V.

| Tenth | 1390 K | 1580 K | 1780 K |
| --- | --- | --- | --- |
| 1 | 473.5, 23.42 | 575.6, 24.35 | 601.6, 25.69 |
| 2 | 484.7, 23.66 | 553.7, 25.80 | 610.0, 25.72 |
| 3 | 499.5, 23.52 | 553.2, 25.14 | 619.2, 26.71 |
| 4 | 481.0, 24.14 | 578.3, 25.21 | 610.0, 25.39 |
| 5 | 485.5, 23.93 | 571.1, 25.09 | 612.5, 25.41 |
| 6 | 488.4, 24.08 | 573.7, 25.27 | 610.3, 25.74 |
| 7 | 497.8, 24.14 | 561.8, 25.05 | 628.4, 26.85 |
| 8 | 496.0, 25.00 | 559.7, 25.11 | 627.7, 26.60 |
| 9 | 492.1, 24.43 | 584.9, 25.78 | 638.1, 26.46 |
| 10 | 493.8, 23.36 | 586.3, 26.28 | 623.0, 25.83 |

A straight line's slope is Σ (T − T̄) y / Σ (T − T̄)², with the temperatures found, and its error is from the points' errors or their scatter, whichever is larger. With y = ln V the expansion is 16.66/78531 = 212 ± 52 × 10⁻⁶/K, and with y the enthalpy the heat capacity is 25783/78531 = 0.3283 meV/K per atom, or 3.81 ± 0.32 k.

## Structure

g(r) is the density of one element's atoms at a distance r from another's, over their mean density. It was gathered in steps of 0.05 Å, and is printed in steps of 0.1 Å from the first that isn't empty.

At 1390 K:

| r (Å) | O–O | O–F | O–K | O–Ca | O–Se | O–Pb | F–F | F–K | F–Ca | F–Se | F–Pb | K–K | K–Ca | K–Se | K–Pb | Ca–Ca | Ca–Se | Ca–Pb | Se–Se | Se–Pb | Pb–Pb |
| --- | --- | --- | --- | --- | --- | --- | --- | --- | --- | --- | --- | --- | --- | --- | --- | --- | --- | --- | --- | --- | --- |
| 1.45 | 0 | 0 | 0 | 0 | 0.01 | 0 | 0 | 0 | 0 | 0 | 0 | 0 | 0 | 0 | 0 | 0 | 0 | 0 | 0 | 0 | 0 |
| 1.55 | 0 | 0 | 0 | 0 | 2.57 | 0 | 0 | 0 | 0 | 0 | 0 | 0 | 0 | 0 | 0 | 0 | 0 | 0 | 0 | 0 | 0 |
| 1.65 | 0 | 0 | 0 | 0 | 18.98 | 0 | 0 | 0 | 0 | 0 | 0 | 0 | 0 | 0 | 0 | 0 | 0 | 0 | 0 | 0 | 0 |
| 1.75 | 0 | 0 | 0 | 0 | 16.37 | 0 | 0 | 0 | 0 | 0 | 0 | 0 | 0 | 0 | 0 | 0 | 0 | 0 | 0 | 0 | 0 |
| 1.85 | 0 | 0 | 0 | 0.01 | 4.07 | 0.02 | 0 | 0 | 0.50 | 0 | 0 | 0 | 0 | 0 | 0 | 0 | 0 | 0 | 0 | 0 | 0 |
| 1.95 | 0 | 0 | 0 | 0.16 | 0.48 | 0.15 | 0 | 0.01 | 4.13 | 0 | 0.58 | 0 | 0 | 0 | 0 | 0 | 0 | 0 | 0 | 0 | 0 |
| 2.05 | 0 | 0 | 0.01 | 1.00 | 0.03 | 1.13 | 0 | 0.16 | 12.02 | 0 | 1.81 | 0 | 0 | 0 | 0 | 0 | 0 | 0 | 0 | 0 | 0 |
| 2.15 | 0 | 0 | 0.09 | 3.15 | 0.02 | 3.00 | 0 | 0.56 | 19.39 | 0.01 | 4.13 | 0 | 0 | 0 | 0 | 0 | 0 | 0 | 0 | 0 | 0 |
| 2.25 | 0.04 | 0.01 | 0.33 | 4.97 | 0 | 4.49 | 0 | 2.05 | 16.55 | 0 | 4.65 | 0 | 0 | 0 | 0 | 0 | 0 | 0 | 0 | 0 | 0 |
| 2.35 | 0.30 | 0.04 | 0.94 | 5.01 | 0 | 4.33 | 0.13 | 3.24 | 10.22 | 0.01 | 3.22 | 0 | 0 | 0 | 0 | 0 | 0 | 0 | 0 | 0 | 0 |
| 2.45 | 1.14 | 0.11 | 1.72 | 4.17 | 0.01 | 3.55 | 0.25 | 3.88 | 5.00 | 0.01 | 2.77 | 0 | 0 | 0 | 0 | 0 | 0 | 0 | 0 | 0 | 0 |
| 2.55 | 2.51 | 0.24 | 2.20 | 3.00 | 0.03 | 2.71 | 0.42 | 4.13 | 2.76 | 0.08 | 1.88 | 0 | 0 | 0 | 0 | 0 | 0 | 0 | 0 | 0 | 0 |
| 2.65 | 3.30 | 0.42 | 2.45 | 2.00 | 0.04 | 2.11 | 0.53 | 3.32 | 1.41 | 0.11 | 1.30 | 0.02 | 0 | 0.01 | 0 | 0 | 0.03 | 0 | 0 | 0 | 0 |
| 2.75 | 2.77 | 0.58 | 2.32 | 1.48 | 0.07 | 1.66 | 1.04 | 2.77 | 0.99 | 0.16 | 0.95 | 0.05 | 0.02 | 0.06 | 0 | 0 | 0.23 | 0 | 0 | 0.02 | 0 |
| 2.85 | 1.57 | 0.80 | 2.02 | 1.05 | 0.11 | 1.40 | 1.13 | 2.20 | 0.52 | 0.24 | 0.77 | 0.08 | 0.03 | 0.16 | 0 | 0 | 0.58 | 0 | 0 | 0.24 | 0 |
| 2.95 | 0.89 | 0.98 | 1.77 | 0.74 | 0.14 | 1.32 | 1.54 | 1.75 | 0.46 | 0.32 | 0.77 | 0.18 | 0.08 | 0.42 | 0.02 | 0.11 | 1.26 | 0.11 | 0.01 | 0.99 | 0 |
| 3.05 | 0.64 | 1.26 | 1.51 | 0.62 | 0.15 | 0.99 | 2.00 | 1.33 | 0.46 | 0.48 | 0.43 | 0.32 | 0.15 | 0.81 | 0.06 | 0.32 | 2.62 | 0.11 | 0.03 | 1.62 | 0.11 |
| 3.15 | 0.57 | 1.25 | 1.26 | 0.66 | 0.24 | 0.93 | 1.82 | 1.10 | 0.35 | 0.36 | 0.55 | 0.43 | 0.28 | 1.27 | 0.15 | 0.30 | 2.85 | 0 | 0.12 | 3.15 | 0.20 |
| 3.25 | 0.64 | 1.34 | 1.16 | 0.45 | 0.27 | 0.78 | 1.66 | 0.94 | 0.23 | 0.56 | 0.47 | 0.64 | 0.52 | 1.71 | 0.37 | 0.56 | 3.20 | 0.33 | 0.12 | 3.53 | 0.56 |
| 3.35 | 0.69 | 1.38 | 1.01 | 0.50 | 0.32 | 0.81 | 1.64 | 0.76 | 0.33 | 0.58 | 0.44 | 0.85 | 0.69 | 2.12 | 0.52 | 1.14 | 2.89 | 0.40 | 0.13 | 3.79 | 0.79 |
| 3.45 | 0.71 | 1.28 | 0.93 | 0.45 | 0.34 | 0.74 | 1.37 | 0.74 | 0.13 | 0.72 | 0.42 | 0.95 | 0.99 | 2.44 | 0.67 | 2.75 | 3.06 | 0.67 | 0.29 | 3.32 | 0.25 |
| 3.55 | 0.70 | 1.30 | 0.84 | 0.54 | 0.41 | 0.72 | 1.04 | 0.65 | 0.16 | 0.84 | 0.47 | 1.13 | 1.21 | 2.52 | 1.10 | 2.51 | 2.95 | 0.94 | 0.35 | 3.47 | 1.10 |
| 3.65 | 0.72 | 1.14 | 0.81 | 0.58 | 0.44 | 0.70 | 1.21 | 0.63 | 0.24 | 0.87 | 0.35 | 1.19 | 1.64 | 2.43 | 1.15 | 2.53 | 2.78 | 1.34 | 0.39 | 3.32 | 0.74 |
| 3.75 | 0.76 | 1.20 | 0.72 | 0.53 | 0.48 | 0.80 | 1.20 | 0.57 | 0.14 | 1.00 | 0.35 | 1.31 | 1.72 | 2.43 | 1.31 | 3.04 | 2.41 | 1.48 | 0.53 | 2.75 | 0.99 |
| 3.85 | 0.78 | 1.25 | 0.75 | 0.57 | 0.56 | 0.72 | 1.12 | 0.51 | 0.20 | 1.20 | 0.44 | 1.38 | 1.96 | 2.24 | 1.57 | 2.89 | 1.98 | 1.50 | 0.53 | 1.93 | 1.60 |
| 3.95 | 0.77 | 1.22 | 0.78 | 0.62 | 0.68 | 0.83 | 1.13 | 0.50 | 0.16 | 1.28 | 0.41 | 1.47 | 1.80 | 2.19 | 1.39 | 2.86 | 1.53 | 1.33 | 0.50 | 1.96 | 1.71 |
| 4.05 | 0.82 | 1.20 | 0.81 | 0.78 | 0.73 | 0.78 | 0.65 | 0.52 | 0.35 | 1.42 | 0.44 | 1.40 | 1.91 | 2.01 | 1.56 | 1.27 | 1.23 | 1.72 | 0.61 | 1.44 | 1.45 |
| 4.15 | 0.82 | 1.19 | 0.78 | 0.83 | 0.80 | 0.96 | 1.01 | 0.60 | 0.34 | 1.47 | 0.35 | 1.47 | 1.81 | 1.77 | 1.63 | 1.33 | 0.92 | 1.35 | 0.73 | 1.00 | 1.50 |
| 4.25 | 0.79 | 1.15 | 0.83 | 0.85 | 0.88 | 1.01 | 1.01 | 0.54 | 0.38 | 1.39 | 0.51 | 1.43 | 1.84 | 1.45 | 1.61 | 1.53 | 0.49 | 1.51 | 0.63 | 0.82 | 1.53 |
| 4.35 | 0.83 | 1.20 | 0.88 | 1.04 | 0.93 | 1.04 | 0.73 | 0.54 | 0.29 | 1.76 | 0.45 | 1.35 | 1.84 | 1.27 | 1.63 | 0.79 | 0.37 | 1.13 | 0.72 | 0.79 | 1.36 |
| 4.45 | 0.87 | 1.22 | 0.91 | 1.06 | 1.01 | 1.21 | 0.94 | 0.59 | 0.51 | 1.71 | 0.51 | 1.33 | 1.58 | 1.14 | 1.37 | 1.05 | 0.42 | 1.20 | 0.79 | 0.71 | 1.81 |
| 4.55 | 0.90 | 1.16 | 0.99 | 1.10 | 1.06 | 1.12 | 0.68 | 0.60 | 0.71 | 1.70 | 0.54 | 1.27 | 1.39 | 0.97 | 1.35 | 0.92 | 0.37 | 1.10 | 0.80 | 0.54 | 1.58 |
| 4.65 | 0.95 | 1.18 | 1.04 | 1.18 | 1.12 | 1.16 | 0.87 | 0.64 | 0.78 | 1.77 | 0.49 | 1.26 | 1.25 | 0.80 | 1.22 | 0.55 | 0.41 | 0.87 | 0.88 | 0.45 | 1.15 |
| 4.75 | 0.97 | 1.18 | 1.13 | 1.20 | 1.11 | 1.12 | 0.89 | 0.75 | 0.70 | 1.66 | 0.62 | 1.15 | 1.25 | 0.71 | 1.23 | 0.83 | 0.39 | 0.88 | 0.83 | 0.50 | 0.92 |
| 4.85 | 0.99 | 1.18 | 1.16 | 1.03 | 1.17 | 1.09 | 0.83 | 0.78 | 0.73 | 1.64 | 0.67 | 1.04 | 1.13 | 0.69 | 1.14 | 0.55 | 0.39 | 0.61 | 0.97 | 0.43 | 0.63 |
| 4.95 | 1.02 | 1.07 | 1.19 | 1.04 | 1.15 | 1.03 | 0.72 | 0.83 | 1.06 | 1.46 | 0.89 | 1.02 | 0.97 | 0.68 | 1.06 | 0.53 | 0.33 | 0.69 | 1.00 | 0.46 | 0.73 |
| 5.05 | 1.03 | 1.10 | 1.14 | 0.94 | 1.20 | 0.97 | 0.80 | 0.82 | 1.06 | 1.45 | 0.91 | 1.06 | 0.94 | 0.63 | 1.04 | 0.47 | 0.50 | 0.56 | 1.08 | 0.44 | 1.09 |
| 5.15 | 1.05 | 1.08 | 1.13 | 0.88 | 1.17 | 0.86 | 0.61 | 0.86 | 1.08 | 1.41 | 0.93 | 0.92 | 0.77 | 0.60 | 0.96 | 0.45 | 0.44 | 0.48 | 1.11 | 0.44 | 0.86 |
| 5.25 | 1.06 | 1.17 | 1.10 | 0.90 | 1.21 | 0.90 | 0.60 | 0.94 | 0.97 | 1.35 | 0.78 | 0.89 | 0.79 | 0.59 | 0.90 | 0.50 | 0.48 | 0.77 | 1.11 | 0.56 | 0.72 |
| 5.35 | 1.07 | 1.15 | 1.04 | 0.86 | 1.14 | 0.89 | 0.66 | 1.01 | 0.95 | 1.20 | 0.81 | 0.88 | 0.71 | 0.62 | 0.83 | 0.45 | 0.53 | 0.64 | 1.22 | 0.59 | 0.83 |
| 5.45 | 1.07 | 1.10 | 1.03 | 0.87 | 1.17 | 0.81 | 0.48 | 1.11 | 1.11 | 1.20 | 0.94 | 0.84 | 0.77 | 0.60 | 0.90 | 0.70 | 0.63 | 0.55 | 1.34 | 0.48 | 0.47 |
| 5.55 | 1.11 | 1.08 | 1.00 | 0.87 | 1.21 | 0.87 | 0.64 | 1.12 | 1.21 | 1.17 | 1.02 | 0.86 | 0.76 | 0.63 | 0.82 | 0.39 | 0.70 | 0.56 | 1.27 | 0.56 | 0.68 |
| 5.65 | 1.12 | 1.04 | 0.96 | 0.89 | 1.19 | 0.95 | 0.70 | 1.17 | 1.01 | 1.14 | 1.06 | 0.88 | 0.83 | 0.65 | 0.84 | 0.31 | 0.69 | 0.79 | 1.39 | 0.59 | 0.90 |
| 5.75 | 1.08 | 1.05 | 0.96 | 0.98 | 1.17 | 0.90 | 0.62 | 1.15 | 1.12 | 1.17 | 1.13 | 0.82 | 0.78 | 0.67 | 0.82 | 0.72 | 0.70 | 0.70 | 1.43 | 0.67 | 0.81 |
| 5.85 | 1.07 | 1.00 | 0.94 | 0.92 | 1.12 | 0.91 | 0.52 | 1.11 | 1.03 | 1.11 | 0.99 | 0.81 | 0.73 | 0.68 | 0.94 | 0.55 | 0.81 | 0.67 | 1.37 | 0.74 | 0.75 |
| 5.95 | 1.06 | 0.97 | 0.95 | 1.02 | 1.11 | 0.92 | 0.62 | 1.14 | 0.93 | 0.99 | 1.02 | 0.83 | 0.83 | 0.75 | 0.93 | 0.53 | 0.87 | 0.84 | 1.41 | 0.72 | 0.76 |

At 1580 K:

| r (Å) | O–O | O–F | O–K | O–Ca | O–Se | O–Pb | F–F | F–K | F–Ca | F–Se | F–Pb | K–K | K–Ca | K–Se | K–Pb | Ca–Ca | Ca–Se | Ca–Pb | Se–Se | Se–Pb | Pb–Pb |
| --- | --- | --- | --- | --- | --- | --- | --- | --- | --- | --- | --- | --- | --- | --- | --- | --- | --- | --- | --- | --- | --- |
| 1.45 | 0 | 0 | 0 | 0 | 0.01 | 0 | 0 | 0 | 0 | 0 | 0 | 0 | 0 | 0 | 0 | 0 | 0 | 0 | 0 | 0 | 0 |
| 1.55 | 0 | 0 | 0 | 0 | 3.06 | 0 | 0 | 0 | 0 | 0 | 0 | 0 | 0 | 0 | 0 | 0 | 0 | 0 | 0 | 0 | 0 |
| 1.65 | 0 | 0 | 0 | 0 | 19.47 | 0 | 0 | 0 | 0 | 0 | 0 | 0 | 0 | 0 | 0 | 0 | 0 | 0 | 0 | 0 | 0 |
| 1.75 | 0 | 0 | 0 | 0 | 16.88 | 0 | 0 | 0 | 0 | 0 | 0 | 0 | 0 | 0 | 0 | 0 | 0 | 0 | 0 | 0 | 0 |
| 1.85 | 0 | 0 | 0 | 0.02 | 4.60 | 0 | 0 | 0 | 0.75 | 0 | 0.07 | 0 | 0 | 0 | 0 | 0 | 0 | 0 | 0 | 0 | 0 |
| 1.95 | 0 | 0 | 0 | 0.20 | 0.69 | 0.18 | 0 | 0.01 | 4.71 | 0 | 0.96 | 0 | 0 | 0 | 0 | 0 | 0 | 0 | 0 | 0 | 0 |
| 2.05 | 0 | 0 | 0.02 | 1.25 | 0.10 | 1.22 | 0 | 0.17 | 13.71 | 0 | 3.49 | 0 | 0 | 0 | 0 | 0 | 0 | 0 | 0 | 0 | 0 |
| 2.15 | 0 | 0 | 0.10 | 3.32 | 0.02 | 3.12 | 0 | 0.78 | 17.43 | 0 | 6.41 | 0 | 0 | 0 | 0 | 0 | 0 | 0 | 0 | 0 | 0 |
| 2.25 | 0.06 | 0.01 | 0.47 | 4.64 | 0.01 | 4.03 | 0.20 | 1.82 | 14.84 | 0.05 | 7.19 | 0 | 0 | 0 | 0 | 0 | 0 | 0 | 0 | 0 | 0 |
| 2.35 | 0.35 | 0.04 | 1.15 | 5.02 | 0 | 4.22 | 0.29 | 2.92 | 10.16 | 0 | 5.76 | 0 | 0 | 0 | 0 | 0 | 0 | 0 | 0 | 0 | 0 |
| 2.45 | 1.29 | 0.11 | 1.78 | 4.18 | 0.01 | 3.21 | 0.65 | 3.59 | 5.15 | 0.02 | 3.88 | 0 | 0 | 0 | 0 | 0 | 0 | 0 | 0 | 0 | 0 |
| 2.55 | 2.54 | 0.21 | 2.21 | 3.13 | 0.02 | 2.65 | 0.68 | 3.38 | 3.78 | 0.02 | 2.10 | 0.01 | 0 | 0 | 0 | 0 | 0 | 0 | 0 | 0 | 0 |
| 2.65 | 3.30 | 0.38 | 2.35 | 2.21 | 0.03 | 1.89 | 1.19 | 3.29 | 1.73 | 0.12 | 2.20 | 0.02 | 0 | 0.03 | 0 | 0 | 0.09 | 0 | 0 | 0.02 | 0 |
| 2.75 | 2.82 | 0.54 | 2.28 | 1.49 | 0.07 | 1.52 | 1.55 | 2.74 | 1.05 | 0.21 | 1.35 | 0.06 | 0.02 | 0.05 | 0 | 0 | 0.22 | 0 | 0 | 0.09 | 0 |
| 2.85 | 1.75 | 0.83 | 2.10 | 1.16 | 0.09 | 1.30 | 2.05 | 2.12 | 0.71 | 0.27 | 0.74 | 0.15 | 0.02 | 0.21 | 0.01 | 0 | 0.80 | 0 | 0 | 0.34 | 0 |
| 2.95 | 0.95 | 0.94 | 1.75 | 0.83 | 0.15 | 1.02 | 2.20 | 1.51 | 0.72 | 0.29 | 0.79 | 0.20 | 0.13 | 0.54 | 0.09 | 0 | 1.68 | 0 | 0.02 | 0.75 | 0 |
| 3.05 | 0.63 | 1.05 | 1.55 | 0.68 | 0.16 | 0.90 | 2.16 | 1.27 | 0.34 | 0.41 | 0.84 | 0.34 | 0.21 | 0.88 | 0.13 | 0.22 | 2.22 | 0.11 | 0.06 | 1.89 | 0 |
| 3.15 | 0.54 | 1.19 | 1.29 | 0.58 | 0.23 | 0.88 | 2.08 | 1.23 | 0.21 | 0.48 | 0.55 | 0.47 | 0.39 | 1.44 | 0.29 | 0.73 | 2.64 | 0.10 | 0.08 | 2.89 | 0 |
| 3.25 | 0.58 | 1.32 | 1.18 | 0.48 | 0.25 | 0.84 | 2.11 | 1.00 | 0.12 | 0.50 | 0.45 | 0.56 | 0.40 | 1.84 | 0.37 | 0.60 | 3.03 | 0.20 | 0.15 | 2.91 | 0.20 |
| 3.35 | 0.66 | 1.29 | 1.06 | 0.60 | 0.28 | 0.69 | 2.41 | 0.85 | 0.37 | 0.55 | 0.58 | 0.72 | 0.79 | 2.09 | 0.58 | 2.14 | 3.06 | 0.32 | 0.19 | 3.24 | 0.19 |
| 3.45 | 0.66 | 1.32 | 0.94 | 0.47 | 0.33 | 0.64 | 1.89 | 0.78 | 0.35 | 0.70 | 0.24 | 0.91 | 0.97 | 2.30 | 0.84 | 1.76 | 3.02 | 0.44 | 0.29 | 3.12 | 0.44 |
| 3.55 | 0.71 | 1.29 | 0.92 | 0.53 | 0.39 | 0.75 | 1.58 | 0.66 | 0.29 | 0.67 | 0.31 | 1.02 | 1.29 | 2.31 | 1.22 | 1.41 | 2.97 | 0.91 | 0.25 | 3.46 | 0.66 |
| 3.65 | 0.73 | 1.18 | 0.84 | 0.56 | 0.43 | 0.74 | 1.75 | 0.63 | 0.45 | 0.91 | 0.33 | 1.10 | 1.49 | 2.52 | 1.20 | 2.21 | 2.84 | 0.90 | 0.29 | 2.89 | 0.71 |
| 3.75 | 0.75 | 1.11 | 0.77 | 0.56 | 0.47 | 0.83 | 1.57 | 0.58 | 0.30 | 0.85 | 0.35 | 1.32 | 1.71 | 2.35 | 1.41 | 2.61 | 2.71 | 1.08 | 0.41 | 2.57 | 0.89 |
| 3.85 | 0.74 | 1.10 | 0.77 | 0.65 | 0.53 | 0.82 | 1.36 | 0.56 | 0.28 | 1.03 | 0.34 | 1.36 | 1.83 | 2.34 | 1.64 | 3.04 | 2.36 | 0.99 | 0.46 | 2.18 | 0.85 |
| 3.95 | 0.75 | 1.17 | 0.79 | 0.71 | 0.59 | 0.74 | 1.21 | 0.58 | 0.42 | 1.20 | 0.52 | 1.32 | 1.95 | 2.19 | 1.55 | 2.49 | 1.74 | 1.21 | 0.53 | 2.01 | 1.07 |
| 4.05 | 0.80 | 1.20 | 0.81 | 0.80 | 0.66 | 0.90 | 1.37 | 0.52 | 0.43 | 1.31 | 0.38 | 1.35 | 1.76 | 2.02 | 1.69 | 2.30 | 1.19 | 1.47 | 0.56 | 1.61 | 1.02 |
| 4.15 | 0.80 | 1.11 | 0.81 | 0.86 | 0.78 | 0.93 | 1.28 | 0.56 | 0.43 | 1.47 | 0.47 | 1.35 | 1.76 | 1.72 | 1.75 | 2.62 | 1.02 | 1.61 | 0.56 | 1.12 | 1.33 |
| 4.25 | 0.84 | 1.12 | 0.85 | 1.00 | 0.83 | 0.94 | 1.26 | 0.54 | 0.58 | 1.54 | 0.32 | 1.28 | 1.88 | 1.55 | 1.57 | 1.74 | 0.67 | 1.51 | 0.70 | 0.95 | 1.28 |
| 4.35 | 0.84 | 1.14 | 0.89 | 0.99 | 0.97 | 1.09 | 1.07 | 0.58 | 0.70 | 1.54 | 0.43 | 1.26 | 1.60 | 1.29 | 1.62 | 1.32 | 0.46 | 1.41 | 0.70 | 0.93 | 0.94 |
| 4.45 | 0.88 | 1.14 | 0.89 | 1.00 | 1.00 | 1.17 | 1.03 | 0.63 | 0.73 | 1.59 | 0.63 | 1.30 | 1.63 | 1.11 | 1.50 | 1.11 | 0.34 | 0.92 | 0.71 | 0.67 | 1.22 |
| 4.55 | 0.90 | 1.09 | 1.02 | 1.20 | 1.06 | 1.06 | 0.96 | 0.66 | 0.92 | 1.59 | 0.60 | 1.23 | 1.37 | 0.98 | 1.39 | 0.66 | 0.36 | 1.16 | 0.82 | 0.59 | 1.06 |
| 4.65 | 0.91 | 1.09 | 1.07 | 1.14 | 1.07 | 1.11 | 0.94 | 0.70 | 0.74 | 1.74 | 0.68 | 1.21 | 1.30 | 0.86 | 1.33 | 1.21 | 0.30 | 1.58 | 0.87 | 0.46 | 0.87 |
| 4.75 | 0.99 | 1.12 | 1.08 | 1.17 | 1.09 | 1.10 | 1.01 | 0.79 | 0.73 | 1.50 | 0.58 | 1.14 | 1.22 | 0.82 | 1.18 | 0.88 | 0.43 | 1.09 | 0.93 | 0.59 | 1.02 |
| 4.85 | 0.98 | 1.11 | 1.12 | 1.11 | 1.19 | 1.17 | 0.91 | 0.77 | 0.90 | 1.52 | 0.66 | 1.10 | 1.06 | 0.70 | 1.10 | 0.71 | 0.44 | 0.73 | 1.04 | 0.67 | 0.53 |
| 4.95 | 1.02 | 1.10 | 1.18 | 1.07 | 1.15 | 1.09 | 0.95 | 0.89 | 1.09 | 1.47 | 0.69 | 1.07 | 0.96 | 0.62 | 1.04 | 0.90 | 0.33 | 0.96 | 0.98 | 0.42 | 0.81 |
| 5.05 | 1.03 | 1.12 | 1.14 | 0.96 | 1.16 | 0.99 | 0.94 | 0.96 | 1.06 | 1.47 | 0.85 | 1.05 | 0.96 | 0.60 | 1.03 | 0.70 | 0.41 | 0.58 | 0.98 | 0.44 | 0.98 |
| 5.15 | 1.05 | 1.06 | 1.11 | 0.91 | 1.15 | 0.91 | 0.76 | 0.98 | 1.15 | 1.31 | 0.90 | 0.99 | 0.84 | 0.62 | 0.95 | 0.63 | 0.39 | 0.45 | 1.04 | 0.47 | 0.98 |
| 5.25 | 1.06 | 1.10 | 1.07 | 0.87 | 1.16 | 0.92 | 0.73 | 0.96 | 1.11 | 1.17 | 0.80 | 0.94 | 0.92 | 0.60 | 0.99 | 0.72 | 0.49 | 0.87 | 1.06 | 0.56 | 0.84 |
| 5.35 | 1.06 | 1.10 | 1.03 | 0.85 | 1.17 | 0.81 | 0.77 | 1.01 | 1.13 | 1.29 | 0.90 | 0.92 | 0.72 | 0.59 | 0.82 | 0.55 | 0.56 | 0.64 | 1.23 | 0.55 | 0.51 |
| 5.45 | 1.08 | 1.07 | 1.02 | 0.84 | 1.19 | 0.89 | 0.80 | 1.06 | 1.28 | 1.17 | 0.86 | 0.93 | 0.79 | 0.58 | 0.94 | 0.53 | 0.44 | 0.72 | 1.30 | 0.58 | 0.70 |
| 5.55 | 1.09 | 1.08 | 0.97 | 0.82 | 1.18 | 0.88 | 0.77 | 1.14 | 1.25 | 1.21 | 1.11 | 0.90 | 0.71 | 0.61 | 0.93 | 0.44 | 0.58 | 0.73 | 1.30 | 0.65 | 0.51 |
| 5.65 | 1.11 | 1.09 | 0.97 | 0.86 | 1.16 | 0.89 | 0.81 | 1.09 | 1.26 | 1.11 | 0.86 | 0.84 | 0.79 | 0.68 | 0.82 | 0.62 | 0.66 | 0.75 | 1.48 | 0.66 | 0.56 |
| 5.75 | 1.08 | 1.06 | 0.92 | 0.85 | 1.16 | 0.90 | 0.69 | 1.17 | 1.20 | 1.04 | 0.99 | 0.86 | 0.69 | 0.68 | 0.95 | 0.73 | 0.70 | 0.73 | 1.32 | 0.62 | 0.66 |
| 5.85 | 1.07 | 1.00 | 0.95 | 0.97 | 1.19 | 0.89 | 0.71 | 1.15 | 1.22 | 1.17 | 1.02 | 0.88 | 0.76 | 0.72 | 0.83 | 0.55 | 0.73 | 0.73 | 1.47 | 0.75 | 0.92 |
| 5.95 | 1.06 | 0.99 | 0.92 | 0.90 | 1.16 | 0.97 | 0.70 | 1.11 | 1.27 | 0.96 | 1.17 | 0.90 | 0.78 | 0.71 | 0.82 | 0.95 | 0.88 | 0.65 | 1.43 | 0.68 | 0.53 |

At 1780 K:

| r (Å) | O–O | O–F | O–K | O–Ca | O–Se | O–Pb | F–F | F–K | F–Ca | F–Se | F–Pb | K–K | K–Ca | K–Se | K–Pb | Ca–Ca | Ca–Se | Ca–Pb | Se–Se | Se–Pb | Pb–Pb |
| --- | --- | --- | --- | --- | --- | --- | --- | --- | --- | --- | --- | --- | --- | --- | --- | --- | --- | --- | --- | --- | --- |
| 1.45 | 0 | 0 | 0 | 0 | 0.04 | 0 | 0 | 0 | 0 | 0 | 0 | 0 | 0 | 0 | 0 | 0 | 0 | 0 | 0 | 0 | 0 |
| 1.55 | 0 | 0 | 0 | 0 | 3.70 | 0 | 0 | 0 | 0 | 0 | 0 | 0 | 0 | 0 | 0 | 0 | 0 | 0 | 0 | 0 | 0 |
| 1.65 | 0 | 0 | 0 | 0 | 18.64 | 0 | 0 | 0 | 0 | 0 | 0 | 0 | 0 | 0 | 0 | 0 | 0 | 0 | 0 | 0 | 0 |
| 1.75 | 0 | 0 | 0 | 0 | 16.73 | 0 | 0 | 0 | 0 | 0 | 0 | 0 | 0 | 0 | 0 | 0 | 0 | 0 | 0 | 0 | 0 |
| 1.85 | 0 | 0 | 0 | 0.03 | 5.35 | 0.01 | 0 | 0 | 0.86 | 0 | 0.15 | 0 | 0 | 0 | 0 | 0 | 0 | 0 | 0 | 0 | 0 |
| 1.95 | 0 | 0 | 0 | 0.41 | 1.15 | 0.24 | 0 | 0.02 | 5.13 | 0 | 1.34 | 0 | 0 | 0 | 0 | 0 | 0 | 0 | 0 | 0 | 0 |
| 2.05 | 0 | 0 | 0.04 | 1.53 | 0.22 | 1.59 | 0 | 0.20 | 10.80 | 0 | 3.83 | 0 | 0 | 0 | 0 | 0 | 0 | 0 | 0 | 0 | 0 |
| 2.15 | 0.01 | 0.01 | 0.14 | 3.48 | 0.04 | 3.31 | 0 | 1.13 | 14.24 | 0 | 9.13 | 0 | 0 | 0 | 0 | 0 | 0 | 0 | 0 | 0 | 0 |
| 2.25 | 0.09 | 0.03 | 0.52 | 5.10 | 0.01 | 4.24 | 0.10 | 2.39 | 12.59 | 0.03 | 6.12 | 0 | 0 | 0 | 0 | 0 | 0 | 0 | 0 | 0 | 0 |
| 2.35 | 0.44 | 0.07 | 1.08 | 4.80 | 0.01 | 3.66 | 0.29 | 3.39 | 7.67 | 0.07 | 5.07 | 0 | 0 | 0 | 0 | 0 | 0 | 0 | 0 | 0 | 0 |
| 2.45 | 1.35 | 0.14 | 1.77 | 3.83 | 0.02 | 3.25 | 0.40 | 3.57 | 5.09 | 0.04 | 3.55 | 0 | 0 | 0 | 0 | 0 | 0 | 0 | 0 | 0 | 0 |
| 2.55 | 2.57 | 0.25 | 2.15 | 3.51 | 0.03 | 2.41 | 0.66 | 3.47 | 3.07 | 0.16 | 2.11 | 0.01 | 0 | 0 | 0 | 0 | 0 | 0 | 0 | 0 | 0 |
| 2.65 | 3.07 | 0.38 | 2.23 | 2.26 | 0.04 | 1.87 | 1.19 | 3.06 | 1.77 | 0.17 | 1.43 | 0.02 | 0.04 | 0.04 | 0 | 0 | 0.13 | 0 | 0 | 0.02 | 0 |
| 2.75 | 2.75 | 0.57 | 2.14 | 1.68 | 0.08 | 1.52 | 1.53 | 2.48 | 0.86 | 0.14 | 1.35 | 0.11 | 0.05 | 0.14 | 0 | 0 | 0.35 | 0 | 0.01 | 0.25 | 0 |
| 2.85 | 1.88 | 0.81 | 1.96 | 1.32 | 0.11 | 1.20 | 1.92 | 2.04 | 0.80 | 0.27 | 1.09 | 0.15 | 0.04 | 0.27 | 0.03 | 0 | 0.96 | 0.13 | 0.02 | 0.41 | 0 |
| 2.95 | 1.12 | 0.81 | 1.67 | 0.91 | 0.14 | 1.10 | 1.51 | 1.67 | 0.62 | 0.35 | 0.99 | 0.21 | 0.12 | 0.58 | 0.08 | 0.24 | 1.90 | 0 | 0.02 | 0.97 | 0.12 |
| 3.05 | 0.73 | 0.98 | 1.46 | 0.68 | 0.16 | 1.03 | 1.82 | 1.42 | 0.26 | 0.39 | 0.84 | 0.32 | 0.12 | 0.94 | 0.13 | 0.34 | 2.50 | 0.17 | 0.06 | 2.07 | 0.12 |
| 3.15 | 0.59 | 1.17 | 1.30 | 0.78 | 0.24 | 0.80 | 1.99 | 1.20 | 0.52 | 0.53 | 0.68 | 0.46 | 0.38 | 1.39 | 0.26 | 0.76 | 3.18 | 0.27 | 0.08 | 2.49 | 0 |
| 3.25 | 0.61 | 1.11 | 1.13 | 0.60 | 0.23 | 0.79 | 1.86 | 1.01 | 0.20 | 0.50 | 0.54 | 0.64 | 0.51 | 1.81 | 0.48 | 0.72 | 3.18 | 0.36 | 0.13 | 2.94 | 0.10 |
| 3.35 | 0.63 | 1.21 | 1.05 | 0.56 | 0.30 | 0.73 | 1.51 | 0.82 | 0.24 | 0.61 | 0.55 | 0.74 | 0.70 | 2.09 | 0.66 | 0.77 | 3.53 | 0.48 | 0.14 | 3.34 | 0.19 |
| 3.45 | 0.60 | 1.20 | 0.96 | 0.62 | 0.41 | 0.82 | 1.56 | 0.71 | 0.20 | 0.67 | 0.45 | 0.86 | 0.84 | 2.28 | 0.75 | 1.26 | 3.21 | 0.95 | 0.26 | 3.14 | 0.54 |
| 3.55 | 0.69 | 1.21 | 0.89 | 0.60 | 0.37 | 0.69 | 1.41 | 0.69 | 0.28 | 0.81 | 0.43 | 0.97 | 1.15 | 2.31 | 1.02 | 2.48 | 2.95 | 1.07 | 0.25 | 2.90 | 0.43 |
| 3.65 | 0.75 | 1.18 | 0.85 | 0.49 | 0.43 | 0.71 | 1.44 | 0.73 | 0.26 | 0.84 | 0.34 | 1.06 | 1.31 | 2.34 | 1.18 | 1.78 | 2.45 | 1.21 | 0.35 | 2.72 | 0.32 |
| 3.75 | 0.75 | 1.14 | 0.81 | 0.70 | 0.49 | 0.80 | 1.46 | 0.68 | 0.34 | 0.92 | 0.46 | 1.17 | 1.44 | 2.26 | 1.41 | 2.67 | 2.60 | 1.57 | 0.45 | 2.74 | 0.76 |
| 3.85 | 0.78 | 1.14 | 0.84 | 0.77 | 0.55 | 0.72 | 1.29 | 0.65 | 0.36 | 0.98 | 0.31 | 1.19 | 1.63 | 2.19 | 1.52 | 2.40 | 2.48 | 1.16 | 0.53 | 2.41 | 0.50 |
| 3.95 | 0.76 | 1.21 | 0.82 | 0.67 | 0.64 | 0.85 | 1.28 | 0.57 | 0.40 | 1.01 | 0.36 | 1.24 | 1.59 | 2.14 | 1.67 | 1.94 | 1.90 | 1.45 | 0.50 | 1.87 | 0.96 |
| 4.05 | 0.79 | 1.14 | 0.84 | 0.80 | 0.69 | 0.85 | 0.94 | 0.58 | 0.25 | 1.22 | 0.41 | 1.27 | 1.66 | 2.00 | 1.75 | 2.24 | 1.23 | 1.38 | 0.47 | 1.38 | 1.05 |
| 4.15 | 0.85 | 1.12 | 0.86 | 0.82 | 0.78 | 0.93 | 1.03 | 0.52 | 0.55 | 1.23 | 0.39 | 1.36 | 1.72 | 1.69 | 1.59 | 2.19 | 0.93 | 1.04 | 0.62 | 1.15 | 0.93 |
| 4.25 | 0.82 | 1.09 | 0.87 | 0.99 | 0.83 | 1.02 | 1.05 | 0.52 | 0.40 | 1.48 | 0.54 | 1.27 | 1.80 | 1.44 | 1.54 | 1.37 | 0.76 | 1.40 | 0.66 | 1.04 | 0.72 |
| 4.35 | 0.84 | 1.08 | 0.92 | 1.02 | 0.90 | 1.14 | 1.10 | 0.61 | 0.55 | 1.55 | 0.39 | 1.30 | 1.40 | 1.30 | 1.64 | 1.37 | 0.53 | 1.34 | 0.69 | 0.88 | 0.85 |
| 4.45 | 0.90 | 1.20 | 0.96 | 1.10 | 0.99 | 1.09 | 1.12 | 0.63 | 0.48 | 1.34 | 0.46 | 1.28 | 1.46 | 1.15 | 1.61 | 1.09 | 0.47 | 1.31 | 0.80 | 0.68 | 0.92 |
| 4.55 | 0.90 | 1.12 | 0.98 | 1.25 | 0.99 | 1.17 | 1.04 | 0.63 | 0.66 | 1.64 | 0.60 | 1.28 | 1.45 | 0.99 | 1.35 | 1.09 | 0.40 | 0.99 | 0.85 | 0.62 | 0.88 |
| 4.65 | 0.91 | 1.11 | 1.03 | 1.15 | 1.09 | 1.15 | 0.93 | 0.67 | 0.70 | 1.71 | 0.85 | 1.18 | 1.35 | 0.83 | 1.27 | 1.05 | 0.48 | 1.20 | 0.79 | 0.58 | 0.90 |
| 4.75 | 1.00 | 1.09 | 1.07 | 1.31 | 1.09 | 1.12 | 0.97 | 0.80 | 0.70 | 1.58 | 0.67 | 1.19 | 1.30 | 0.80 | 1.30 | 0.90 | 0.37 | 0.81 | 0.87 | 0.48 | 0.67 |
| 4.85 | 0.96 | 1.11 | 1.14 | 1.15 | 1.12 | 1.09 | 0.89 | 0.79 | 0.79 | 1.67 | 0.73 | 1.12 | 1.03 | 0.73 | 1.22 | 0.69 | 0.37 | 0.83 | 0.92 | 0.58 | 0.78 |
| 4.95 | 1.00 | 1.10 | 1.18 | 1.04 | 1.13 | 1.07 | 1.06 | 0.81 | 0.92 | 1.47 | 0.75 | 1.10 | 1.16 | 0.67 | 1.17 | 1.01 | 0.46 | 0.99 | 1.03 | 0.46 | 0.49 |
| 5.05 | 1.02 | 1.06 | 1.12 | 0.88 | 1.16 | 0.94 | 0.73 | 0.79 | 0.83 | 1.50 | 0.91 | 1.11 | 1.02 | 0.67 | 1.11 | 0.51 | 0.45 | 0.97 | 1.03 | 0.51 | 0.67 |
| 5.15 | 1.04 | 1.11 | 1.11 | 0.89 | 1.16 | 0.91 | 0.73 | 0.99 | 0.94 | 1.35 | 0.72 | 1.04 | 0.83 | 0.67 | 1.04 | 0.45 | 0.48 | 0.89 | 1.00 | 0.51 | 0.69 |
| 5.25 | 1.04 | 1.09 | 1.09 | 0.89 | 1.16 | 0.88 | 0.77 | 0.91 | 0.96 | 1.27 | 0.86 | 0.96 | 0.88 | 0.65 | 1.04 | 0.70 | 0.43 | 0.72 | 1.07 | 0.54 | 0.82 |
| 5.35 | 1.06 | 1.11 | 1.03 | 0.78 | 1.17 | 0.89 | 0.76 | 0.96 | 1.04 | 1.13 | 0.88 | 1.01 | 0.73 | 0.66 | 0.93 | 0.56 | 0.48 | 0.81 | 1.20 | 0.60 | 0.64 |
| 5.45 | 1.08 | 1.07 | 0.98 | 0.84 | 1.17 | 0.85 | 0.71 | 1.10 | 1.09 | 1.18 | 1.00 | 0.86 | 0.89 | 0.65 | 0.91 | 0.36 | 0.59 | 0.58 | 1.23 | 0.58 | 0.51 |
| 5.55 | 1.09 | 1.05 | 0.99 | 0.90 | 1.17 | 0.83 | 0.60 | 1.12 | 1.06 | 1.21 | 0.93 | 0.90 | 0.86 | 0.67 | 0.83 | 0.45 | 0.57 | 0.61 | 1.36 | 0.55 | 0.77 |
| 5.65 | 1.09 | 1.09 | 0.96 | 0.90 | 1.14 | 0.84 | 0.75 | 1.14 | 1.12 | 1.16 | 1.00 | 0.93 | 0.77 | 0.65 | 0.97 | 0.81 | 0.57 | 0.86 | 1.32 | 0.62 | 0.57 |
| 5.75 | 1.08 | 1.09 | 0.95 | 0.89 | 1.17 | 0.96 | 0.70 | 1.09 | 1.12 | 1.16 | 0.91 | 0.85 | 0.79 | 0.69 | 0.91 | 0.55 | 0.66 | 0.69 | 1.43 | 0.68 | 0.78 |
| 5.85 | 1.09 | 1.03 | 0.94 | 0.89 | 1.16 | 0.91 | 0.87 | 1.13 | 1.08 | 1.08 | 1.07 | 0.83 | 0.87 | 0.73 | 0.86 | 0.72 | 0.80 | 0.79 | 1.48 | 0.72 | 0.79 |
| 5.95 | 1.06 | 1.03 | 0.94 | 0.88 | 1.15 | 0.87 | 0.68 | 1.11 | 1.23 | 1.04 | 0.98 | 0.91 | 0.86 | 0.75 | 0.86 | 0.88 | 0.70 | 0.82 | 1.40 | 0.76 | 0.82 |

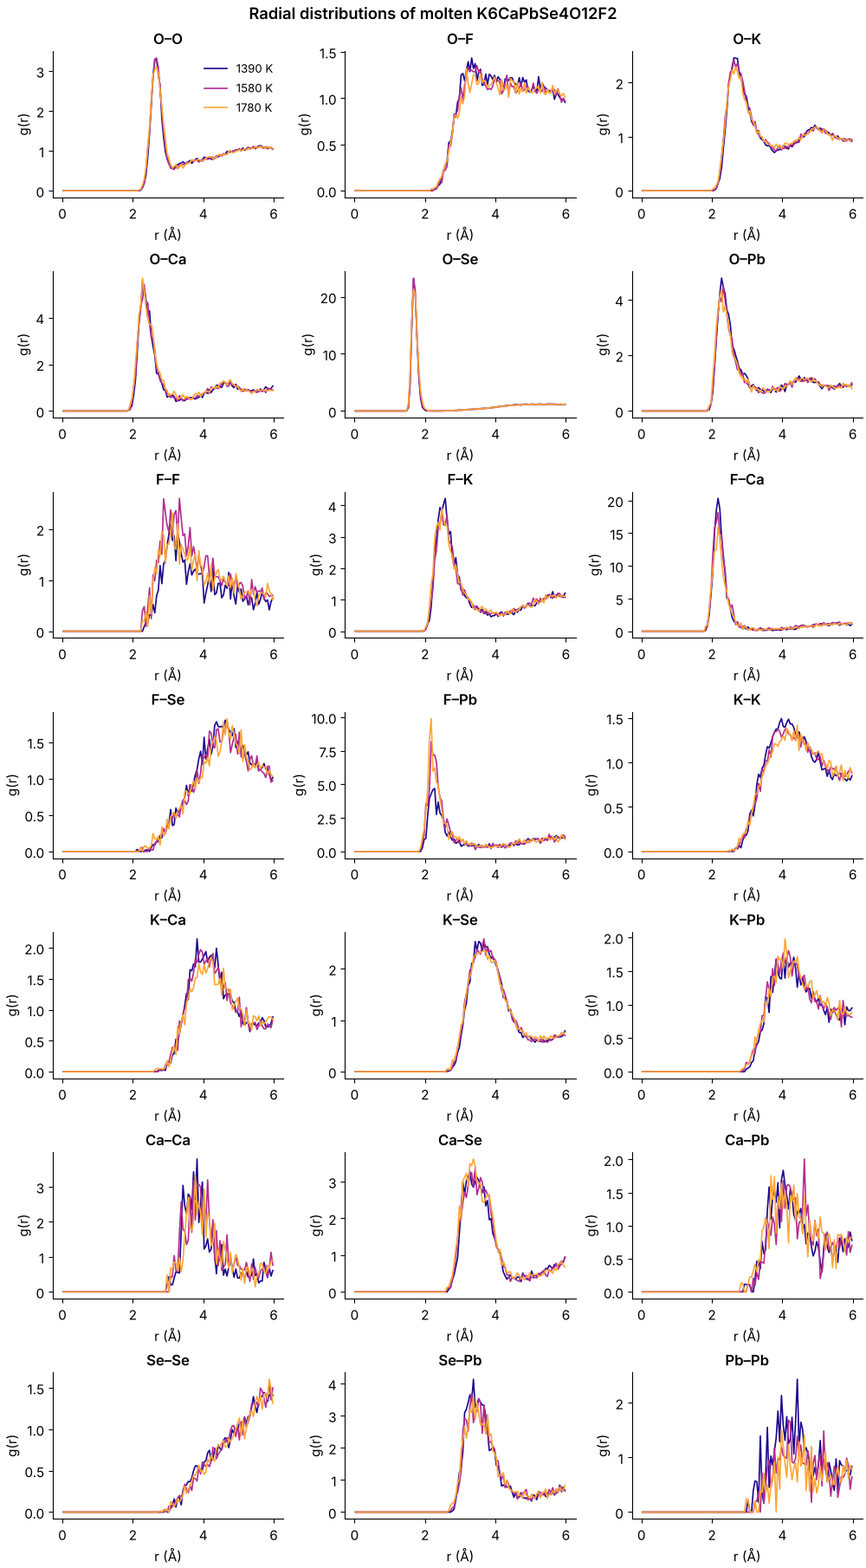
The radial distribution of each pair of elements in molten K6CaPbSe4O12F2, at 1390, 1580 and 1780 K.

The number of neighbours is the integral of 4πr²ρ g(r) out to the minimum after the first peak, on the finer steps. A peak under 0.8 doesn't count, and a pair is left out unless g(r), smoothed, then falls to under 1 and under 0.6 of the peak within the range gathered.

| T (K) | Pair | Peak (Å) | Height | Minimum (Å) | Of the second round the first | Of the first round the second |
| --- | --- | --- | --- | --- | --- | --- |
| 1390 | O–O | 2.62 | 3.3 | 3.20 | 2.45 | 2.45 |
| 1580 | O–O | 2.68 | 3.3 | 3.20 | 2.40 | 2.40 |
| 1780 | O–O | 2.68 | 3.1 | 3.30 | 2.54 | 2.54 |
| 1390 | O–K | 2.62 | 2.5 | 3.80 | 2.31 | 4.63 |
| 1580 | O–K | 2.62 | 2.4 | 3.80 | 2.25 | 4.51 |
| 1780 | O–K | 2.68 | 2.3 | 4.00 | 2.42 | 4.83 |
| 1390 | O–Ca | 2.27 | 5.6 | 3.45 | 0.37 | 4.41 |
| 1580 | O–Ca | 2.33 | 5.4 | 3.50 | 0.36 | 4.38 |
| 1780 | O–Ca | 2.27 | 5.7 | 3.65 | 0.40 | 4.78 |
| 1390 | O–Se | 1.68 | 23.2 | 2.30 | 1.00 | 3.00 |
| 1580 | O–Se | 1.68 | 23.3 | 2.35 | 1.00 | 3.00 |
| 1780 | O–Se | 1.68 | 21.4 | 2.35 | 1.00 | 3.00 |
| 1390 | O–Pb | 2.27 | 4.8 | 3.55 | 0.41 | 4.93 |
| 1580 | O–Pb | 2.33 | 4.5 | 3.45 | 0.35 | 4.18 |
| 1780 | O–Pb | 2.27 | 4.4 | 3.60 | 0.36 | 4.37 |
| 1390 | F–F | 3.08 | 2.1 | 5.45 | 1.84 | 1.84 |
| 1580 | F–F | 2.88 | 2.6 | 5.25 | 2.11 | 2.11 |
| 1780 | F–F | 3.12 | 2.3 | 5.55 | 2.08 | 2.08 |
| 1390 | F–K | 2.58 | 4.2 | 3.90 | 2.92 | 0.97 |
| 1580 | F–K | 2.48 | 3.8 | 4.15 | 2.93 | 0.98 |
| 1780 | F–K | 2.48 | 3.9 | 4.20 | 3.01 | 1.00 |
| 1390 | F–Ca | 2.18 | 20.3 | 3.55 | 0.78 | 1.56 |
| 1580 | F–Ca | 2.18 | 18.2 | 3.25 | 0.73 | 1.47 |
| 1780 | F–Ca | 2.18 | 15.9 | 3.45 | 0.62 | 1.24 |
| 1390 | F–Pb | 2.27 | 4.7 | 3.70 | 0.33 | 0.66 |
| 1580 | F–Pb | 2.18 | 8.2 | 3.55 | 0.42 | 0.85 |
| 1780 | F–Pb | 2.18 | 9.9 | 3.90 | 0.46 | 0.92 |
| 1390 | K–K | 4.17 | 1.5 | 5.85 | 7.33 | 7.33 |
| 1390 | K–Ca | 3.83 | 2.1 | 5.35 | 1.05 | 6.29 |
| 1580 | K–Ca | 3.93 | 2.0 | 5.80 | 1.19 | 7.15 |
| 1780 | K–Ca | 4.23 | 1.8 | 5.40 | 0.95 | 5.69 |
| 1390 | K–Se | 3.53 | 2.5 | 5.20 | 4.17 | 6.25 |
| 1580 | K–Se | 3.68 | 2.6 | 5.45 | 4.31 | 6.47 |
| 1780 | K–Se | 3.68 | 2.4 | 5.25 | 3.92 | 5.87 |
| 1390 | K–Pb | 4.12 | 1.7 | 5.60 | 1.09 | 6.54 |
| 1390 | Ca–Ca | 3.83 | 3.8 | 5.60 | 1.05 | 1.05 |
| 1580 | Ca–Ca | 3.73 | 3.2 | 5.55 | 1.11 | 1.11 |
| 1780 | Ca–Ca | 3.78 | 3.3 | 5.50 | 0.98 | 0.98 |
| 1390 | Ca–Se | 3.28 | 3.3 | 4.95 | 3.49 | 0.87 |
| 1580 | Ca–Se | 3.43 | 3.4 | 4.65 | 3.24 | 0.81 |
| 1780 | Ca–Se | 3.38 | 3.6 | 4.85 | 3.47 | 0.87 |
| 1390 | Ca–Pb | 4.03 | 1.8 | 5.15 | 0.70 | 0.70 |
| 1780 | Ca–Pb | 3.68 | 1.8 | 5.45 | 0.82 | 0.82 |
| 1390 | Se–Pb | 3.38 | 4.1 | 5.00 | 1.01 | 4.04 |
| 1580 | Se–Pb | 3.53 | 3.5 | 5.05 | 0.96 | 3.84 |
| 1780 | Se–Pb | 3.38 | 3.6 | 5.00 | 0.91 | 3.66 |
| 1580 | Pb–Pb | 4.17 | 1.7 | 5.65 | 0.77 | 0.77 |
| 1780 | Pb–Pb | 3.98 | 1.5 | 5.00 | 0.41 | 0.41 |

## Diffusion

The mean squared displacement of O, in Å²:

| Time (ps) | 1390 K | 1580 K | 1780 K |
| --- | --- | --- | --- |
| 0.1 | 0.62 | 0.71 | 0.85 |
| 0.2 | 1.34 | 1.59 | 1.94 |
| 0.3 | 1.93 | 2.32 | 2.86 |
| 0.4 | 2.43 | 2.95 | 3.67 |
| 0.7 | 3.68 | 4.54 | 5.70 |
| 1.2 | 5.31 | 6.51 | 8.38 |
| 1.9 | 7.08 | 8.78 | 11.54 |
| 3.1 | 9.56 | 11.77 | 16.23 |
| 5.0 | 12.78 | 15.99 | 23.31 |
| 7.5 | 16.08 | 20.82 | 33.09 |
| 10.0 | 19.49 | 25.97 | 43.25 |
| 12.5 | 22.44 | 31.29 | 52.57 |
| 15.0 | 25.65 | 36.62 | 61.89 |
| 17.5 | 28.49 | 41.17 | 70.75 |
| 20.0 | 30.94 | 47.03 | 77.82 |

The mean squared displacement of F, in Å²:

| Time (ps) | 1390 K | 1580 K | 1780 K |
| --- | --- | --- | --- |
| 0.1 | 0.75 | 0.85 | 1.03 |
| 0.2 | 1.30 | 1.53 | 1.94 |
| 0.3 | 1.80 | 2.12 | 2.77 |
| 0.4 | 2.27 | 2.70 | 3.59 |
| 0.7 | 3.42 | 4.31 | 5.85 |
| 1.2 | 4.99 | 6.56 | 9.23 |
| 1.9 | 6.99 | 9.59 | 13.77 |
| 3.1 | 10.24 | 14.44 | 20.66 |
| 5.0 | 14.91 | 21.95 | 30.02 |
| 7.5 | 21.59 | 32.61 | 42.58 |
| 10.0 | 27.83 | 43.69 | 55.47 |
| 12.5 | 34.32 | 56.96 | 70.28 |
| 15.0 | 37.74 | 68.97 | 86.63 |
| 17.5 | 43.73 | 77.89 | 99.71 |
| 20.0 | 47.48 | 93.76 | 108.83 |

The mean squared displacement of K, in Å²:

| Time (ps) | 1390 K | 1580 K | 1780 K |
| --- | --- | --- | --- |
| 0.1 | 0.60 | 0.69 | 0.82 |
| 0.2 | 1.33 | 1.58 | 1.93 |
| 0.3 | 1.88 | 2.30 | 2.87 |
| 0.4 | 2.37 | 2.96 | 3.76 |
| 0.7 | 3.70 | 4.79 | 6.29 |
| 1.2 | 5.66 | 7.55 | 10.31 |
| 1.9 | 8.29 | 11.43 | 15.84 |
| 3.1 | 12.71 | 17.97 | 25.37 |
| 5.0 | 19.83 | 28.05 | 40.79 |
| 7.5 | 29.09 | 41.09 | 62.51 |
| 10.0 | 39.35 | 55.18 | 84.52 |
| 12.5 | 48.42 | 68.71 | 105.03 |
| 15.0 | 57.44 | 83.27 | 124.55 |
| 17.5 | 66.14 | 96.02 | 143.21 |
| 20.0 | 75.21 | 108.63 | 163.24 |

The mean squared displacement of Ca, in Å²:

| Time (ps) | 1390 K | 1580 K | 1780 K |
| --- | --- | --- | --- |
| 0.1 | 0.32 | 0.38 | 0.47 |
| 0.2 | 0.59 | 0.72 | 0.91 |
| 0.3 | 0.83 | 1.05 | 1.36 |
| 0.4 | 1.05 | 1.36 | 1.80 |
| 0.7 | 1.61 | 2.14 | 3.05 |
| 1.2 | 2.39 | 3.27 | 4.95 |
| 1.9 | 3.26 | 4.81 | 7.68 |
| 3.1 | 4.77 | 7.41 | 12.23 |
| 5.0 | 7.25 | 11.37 | 19.10 |
| 7.5 | 10.07 | 16.93 | 27.87 |
| 10.0 | 13.17 | 22.85 | 36.48 |
| 12.5 | 17.16 | 27.91 | 44.17 |
| 15.0 | 20.56 | 33.86 | 51.31 |
| 17.5 | 23.76 | 38.34 | 55.77 |
| 20.0 | 27.21 | 43.31 | 58.99 |

The mean squared displacement of Se, in Å²:

| Time (ps) | 1390 K | 1580 K | 1780 K |
| --- | --- | --- | --- |
| 0.1 | 0.23 | 0.27 | 0.32 |
| 0.2 | 0.61 | 0.72 | 0.88 |
| 0.3 | 0.95 | 1.15 | 1.43 |
| 0.4 | 1.25 | 1.53 | 1.93 |
| 0.7 | 1.98 | 2.52 | 3.25 |
| 1.2 | 2.92 | 3.80 | 5.20 |
| 1.9 | 4.08 | 5.42 | 7.74 |
| 3.1 | 6.02 | 7.92 | 12.09 |
| 5.0 | 8.93 | 11.69 | 18.99 |
| 7.5 | 11.99 | 16.36 | 28.39 |
| 10.0 | 15.29 | 21.84 | 38.34 |
| 12.5 | 18.38 | 27.17 | 47.75 |
| 15.0 | 21.55 | 32.67 | 57.09 |
| 17.5 | 24.75 | 37.16 | 65.48 |
| 20.0 | 27.21 | 43.12 | 72.40 |

The mean squared displacement of Pb, in Å²:

| Time (ps) | 1390 K | 1580 K | 1780 K |
| --- | --- | --- | --- |
| 0.1 | 0.13 | 0.15 | 0.18 |
| 0.2 | 0.39 | 0.46 | 0.56 |
| 0.3 | 0.69 | 0.82 | 1.01 |
| 0.4 | 0.98 | 1.19 | 1.47 |
| 0.7 | 1.73 | 2.20 | 2.77 |
| 1.2 | 2.63 | 3.56 | 4.47 |
| 1.9 | 3.76 | 5.35 | 6.43 |
| 3.1 | 5.61 | 8.33 | 9.69 |
| 5.0 | 8.53 | 12.55 | 14.54 |
| 7.5 | 12.27 | 17.67 | 21.62 |
| 10.0 | 15.94 | 23.10 | 29.30 |
| 12.5 | 18.99 | 29.16 | 36.12 |
| 15.0 | 22.18 | 33.95 | 46.66 |
| 17.5 | 24.92 | 38.64 | 54.78 |
| 20.0 | 28.33 | 45.70 | 66.20 |

D is a sixth of the slope between a tenth and four tenths of the run, with an error from resampling the atoms. The table has it in 10⁻⁵ cm²/s, which is a tenth of an Å²/ps.

| Element | 1390 K | 1580 K | 1780 K |
| --- | --- | --- | --- |
| O | 2.03 ± 0.17 | 3.44 ± 0.32 | 6.13 ± 0.26 |
| F | 3.62 ± 0.49 | 7.89 ± 1.20 | 9.09 ± 0.96 |
| K | 6.15 ± 0.66 | 9.04 ± 0.69 | 13.54 ± 1.15 |
| Ca | 2.25 ± 0.52 | 3.56 ± 0.46 | 4.53 ± 0.74 |
| Se | 2.06 ± 0.29 | 3.49 ± 0.47 | 6.03 ± 0.44 |
| Pb | 2.17 ± 0.41 | 3.62 ± 0.87 | 5.68 ± 2.02 |

## Ionic conductivity

If the ions moved independently with their nominal charges, σ would be Σ N q² D / (V kT), which is 16.02 S/cm when q is in e, D in Å²/ps, V in Å³ and kT in eV. At 1390 K that is 16.02 × (96 × 2² × 0.2034 + 16 × 1² × 0.3617 + 48 × 1² × 0.6151 + 8 × 2² × 0.2253 + 32 × 4² × 0.2062 + 8 × 2² × 0.2166)/(4985 × 0.1198) = 6.26 S/cm. Ions that are bound in a complex move together and carry less. So the second value uses the growth of the squared total dipole, Σ q r, between 1 and 3 ps, in the place of 6 t Σ N q² D. Its error is from five blocks.

| T (K) | Independent (S/cm) | Dipole's growth over 6 t V (e²/Å ps) | Together (S/cm) |
| --- | --- | --- | --- |
| 1390 | 6.26 ± 0.44 | 1.39e-2 ± 3.65e-3 | 1.86 ± 0.49 |
| 1580 | 8.72 ± 0.61 | 1.63e-2 ± 3.15e-3 | 1.92 ± 0.37 |
| 1780 | 12.66 ± 0.51 | 2.85e-2 ± 2.92e-3 | 2.98 ± 0.31 |

## Viscosity

The viscosity is V/kT times the integral of a shear stress's correlation with itself. Five independent shear stresses were followed, each in two halves of the run, and the error is the standard error of those ten. The table has the integral in mPa s against its upper limit.

| Limit (ps) | 1390 K | 1580 K | 1780 K |
| --- | --- | --- | --- |
| 0.2 | 0.86 ± 0.05 | 0.84 ± 0.05 | 0.73 ± 0.04 |
| 0.4 | 1.10 ± 0.08 | 1.09 ± 0.08 | 0.90 ± 0.09 |
| 0.6 | 1.26 ± 0.12 | 1.25 ± 0.12 | 1.00 ± 0.11 |
| 0.8 | 1.35 ± 0.14 | 1.33 ± 0.14 | 1.10 ± 0.12 |
| 1.0 | 1.51 ± 0.18 | 1.42 ± 0.16 | 1.19 ± 0.15 |
| 1.2 | 1.63 ± 0.20 | 1.48 ± 0.17 | 1.22 ± 0.18 |
| 1.4 | 1.72 ± 0.22 | 1.61 ± 0.21 | 1.22 ± 0.19 |
| 1.6 | 1.76 ± 0.24 | 1.64 ± 0.21 | 1.25 ± 0.20 |
| 1.8 | 1.76 ± 0.27 | 1.65 ± 0.22 | 1.28 ± 0.24 |
| 2.0 | 1.80 ± 0.29 | 1.59 ± 0.21 | 1.26 ± 0.29 |
| 2.2 | 1.82 ± 0.31 | 1.53 ± 0.22 | 1.23 ± 0.30 |
| 2.4 | 1.91 ± 0.32 | 1.50 ± 0.21 | 1.23 ± 0.30 |
| 2.6 | 1.96 ± 0.33 | 1.46 ± 0.21 | 1.24 ± 0.31 |
| 2.8 | 2.01 ± 0.33 | 1.45 ± 0.21 | 1.23 ± 0.32 |
| 3.0 | 1.99 ± 0.33 | 1.41 ± 0.23 | 1.24 ± 0.34 |
| 3.2 | 2.07 ± 0.34 | 1.35 ± 0.23 | 1.25 ± 0.37 |
| 3.4 | 2.12 ± 0.35 | 1.34 ± 0.23 | 1.21 ± 0.40 |
| 3.6 | 2.15 ± 0.37 | 1.32 ± 0.23 | 1.20 ± 0.44 |
| 3.8 | 2.18 ± 0.38 | 1.28 ± 0.23 | 1.21 ± 0.46 |
| 4.0 | 2.20 ± 0.40 | 1.29 ± 0.24 | 1.25 ± 0.47 |

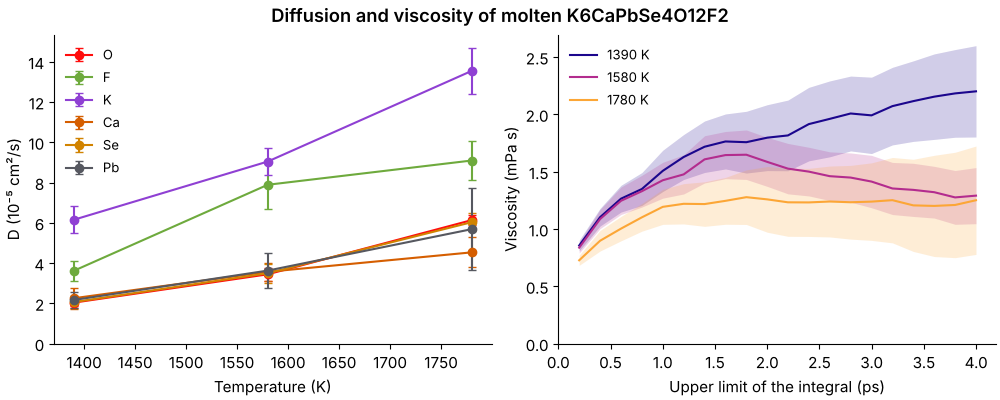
Each element's diffusion coefficient in molten K6CaPbSe4O12F2 against temperature (left), and the Green–Kubo integral of its shear stress with its standard error (right). Its noise grows with the limit, so a viscosity is read from the first stretch that rises by under 15%, if there is one, and leaves out any later drift.

Noise grows with the limit, so the value taken is the mean over the first stretch, from 0.6, 1, 1.4 or 2 ps to twice that, in which the integral rises by under 15%. Half that stretch's change is added to its error in quadrature. Failing such a stretch the last is used, and gives only a lower limit if the rise is larger than the error. At 1390 K it is over 2.02 ± 0.40 mPa s, from 2 to 4 ps. At 1580 K it is 1.56 ± 0.21 mPa s, from 1 to 2 ps. At 1780 K it is 1.24 ± 0.21 mPa s, from 1 to 2 ps.
